# The statistical mechanics of Cs6SrCaEuHg2PbCl18 (part 1 of 2)

The nominal charges in Cs6SrCaEuHg2PbCl18 are Cs +1, Sr +2, Ca +2, Eu +2, Hg +2, Pb +2 and Cl -1. This works out the orderings within each of its polymorphs, which polymorph is lowest at each temperature, and whether it would split into other compounds. These energies come from a learned interatomic potential, not from DFT, and are for static structures at zero pressure. Heights are in meV per atom above the lowest state that the search found. A structure is given by its space group, its conventional cell in Å and degrees, and one atom of each site, with its Wyckoff position and fractional coordinates. Wave vectors and meshes refer to the primitive cell that was calculated, which isn't always the one printed. An atom's neighbours are those within 1.2 times the distance of its nearest, with each distance scaled by the two atoms' covalent radii, and any within the sum of those radii.

## Exchanges

The energy in eV to exchange two atoms and relax, from the cheapest to the dearest exchange tried:
In S2, in a cell of 60 atoms: Ca with Sr, 0.07 to 0.10; Ca with Cs, 1.87 to 2.90; Ca with Eu, 0.10 to 0.12; Ca with Hg, 0.24; Ca with Pb, 0.27; Sr with Cs, 1.12 to 2.31; Sr with Eu, 0.01 to 0.02; Sr with Hg, 0.33 to 0.36; Sr with Pb, 0.13 to 0.14; Cs with Eu, 0.91 to 2.17; Cs with Hg, 2.30 to 3.21; Cs with Pb, 1.13 to 2.37; Eu with Hg, 0.32 to 0.36; Eu with Pb, 0.10; Hg with Pb, 0.10 to 0.13.
In S3, in a cell of 60 atoms: Ca with Sr, 0.03 to 0.09; Ca with Cs, 1.38 to 1.94; Ca with Eu, 0.04 to 0.11; Ca with Hg, 0.15 to 0.36; Ca with Pb, 0.04 to 0.21; Sr with Cs, 0.88 to 1.80; Sr with Eu, 0.01 to 0.02; Sr with Hg, 0.19 to 0.34; Sr with Pb, 0.04 to 0.14; Cs with Eu, 1.00 to 1.79; Cs with Hg, 1.13 to 1.78; Cs with Pb, 0.90 to 2.69; Eu with Hg, 0.11 to 0.39; Eu with Pb, 0.04 to 0.17; Hg with Pb, 0.02 to 0.23.
In S300, in a cell of 60 atoms: Ca with Sr, -0.02 to 0.00; Ca with Cs, 1.49 to 1.79; Ca with Eu, 0.06 to 0.09; Ca with Hg, 0.18 to 0.30; Ca with Pb, 0.16 to 0.19; Sr with Cs, 1.03 to 1.37; Sr with Eu, 0.02 to 0.04; Sr with Hg, 0.25 to 0.35; Sr with Pb, 0.05 to 0.10; Cs with Eu, 1.26 to 1.85; Cs with Hg, 1.20 to 2.06; Cs with Pb, 1.02 to 2.66; Eu with Hg, 0.24 to 0.42; Eu with Pb, 0.08 to 0.12; Hg with Pb, 0.21 to 0.33.
In S2383, in a cell of 60 atoms: Ca with Sr, -0.32 to -0.30; Ca with Cs, 1.00 to 1.62; Ca with Eu, -0.25 to -0.22; Ca with Hg, -0.09 to 0.11; Ca with Pb, -0.30 to -0.28; Sr with Cs, 0.47 to 0.96; Sr with Eu, -0.13 to -0.12; Sr with Hg, -0.46 to 0.07; Sr with Pb, -0.06 to -0.03; Cs with Eu, 0.51 to 1.08; Cs with Hg, 0.29 to 0.72; Cs with Pb, 0.53 to 1.30; Eu with Hg, -0.21 to 0.11; Eu with Pb, -0.46 to -0.42; Hg with Pb, -0.34 to -0.05.

## Framework F1

Framework F1 was taken from state S2. In its cell of 60 atoms, Ca, Sr, Eu, Hg and Pb share sites, which gives 1247400 arrangements. With the shared sites taken as alike it has space group P4/mbm, and 16 symmetry operations map the cell on itself. 4137 distinct ones were relaxed. A lattice cluster expansion proposed most of them, by importance sampling, but every energy is the potential's own.

At 300 K, kT = 0.02585 eV. For F1, the 10 largest terms g exp(−ΔE/kT), with ΔE in eV for the cell of 60 atoms above its lowest ordering, and g the number of arrangements that an ordering stands for:
20.64 × exp(−0.0164/0.02585) = 10.93
16.66 × exp(−0.0455/0.02585) = 2.868
3.57 × exp(−0.0109/0.02585) = 2.34
7.473 × exp(−0.0319/0.02585) = 2.174
34.79 × exp(−0.0720/0.02585) = 2.148
2 × exp(−0.0000/0.02585) = 2
2 × exp(−0.0012/0.02585) = 1.909
2 × exp(−0.0028/0.02585) = 1.793
160.8 × exp(−0.1171/0.02585) = 1.737
4 × exp(−0.0227/0.02585) = 1.66
The other 4127 orderings add 92.98.
Z = 122.5, so F = −kT ln Z = -0.1243 eV for the cell, or -2.07 meV/atom. The mean ΔE is 0.0748 eV, so S = ln Z + ⟨ΔE⟩/kT = 4.808 + 2.894 = 7.703 k for the cell, against ln 1247400 = 14.036 k for a random arrangement.

At 900 K, kT = 0.07756 eV. For F1, the 10 largest terms g exp(−ΔE/kT), with ΔE in eV for the cell of 60 atoms above its lowest ordering, and g the number of arrangements that an ordering stands for:
160.8 × exp(−0.1171/0.07756) = 35.56
214.5 × exp(−0.1397/0.07756) = 35.42
1227 × exp(−0.2827/0.07756) = 32.04
733.3 × exp(−0.2450/0.07756) = 31.15
153.7 × exp(−0.1268/0.07756) = 29.96
160.4 × exp(−0.1302/0.07756) = 29.92
650 × exp(−0.2443/0.07756) = 27.87
393.3 × exp(−0.2129/0.07756) = 25.27
615.3 × exp(−0.2515/0.07756) = 24.02
478.1 × exp(−0.2368/0.07756) = 22.58
The other 4127 orderings add 8161.
Z = 8455, so F = −kT ln Z = -0.7013 eV for the cell, or -11.69 meV/atom. The mean ΔE is 0.2931 eV, so S = ln Z + ⟨ΔE⟩/kT = 9.043 + 3.779 = 12.822 k for the cell, against ln 1247400 = 14.036 k for a random arrangement.

The lowest ordering of F1:
P4bm; a 7.603, b 7.603, c 32.755, α 90.0, β 90.0, γ 90.0
Cs 2b 0.500 0.000 0.577
Cs 2b 0.000 0.500 0.089
Cs 2b 0.000 0.500 0.247
Cs 2b 0.500 0.000 0.759
Cs 2b 0.500 0.000 0.906
Cs 2b 0.000 0.500 0.429
Sr 2a 0.500 0.500 0.337
Ca 2a 0.500 0.500 0.168
Eu 2a 0.000 0.000 0.999
Hg 2a 0.000 0.000 0.833
Hg 2a 0.500 0.500 0.503
Pb 2a 0.000 0.000 0.668
Cl 4c 0.174 0.326 0.668
Cl 4c 0.827 0.327 0.998
Cl 4c 0.255 0.755 0.168
Cl 4c 0.750 0.750 0.503
Cl 2a 0.000 0.000 0.581
Cl 2a 0.500 0.500 0.085
Cl 4c 0.673 0.827 0.337
Cl 4c 0.750 0.250 0.833
Cl 2a 0.500 0.500 0.250
Cl 2a 0.000 0.000 0.755
Cl 2a 0.000 0.000 0.911
Cl 2a 0.500 0.500 0.425
Cs has 10 Cl at 3.49–3.81 Å; Sr has 6 Cl at 2.81–2.87 Å; Ca has 6 Cl at 2.69–2.70 Å; Eu has 6 Cl at 2.81–2.86 Å; Hg has 6 Cl at 2.56–2.69 Å; Pb has 6 Cl at 2.81–2.85 Å.
Volume 31.56 Å³/atom. Energy 0.0 meV/atom.

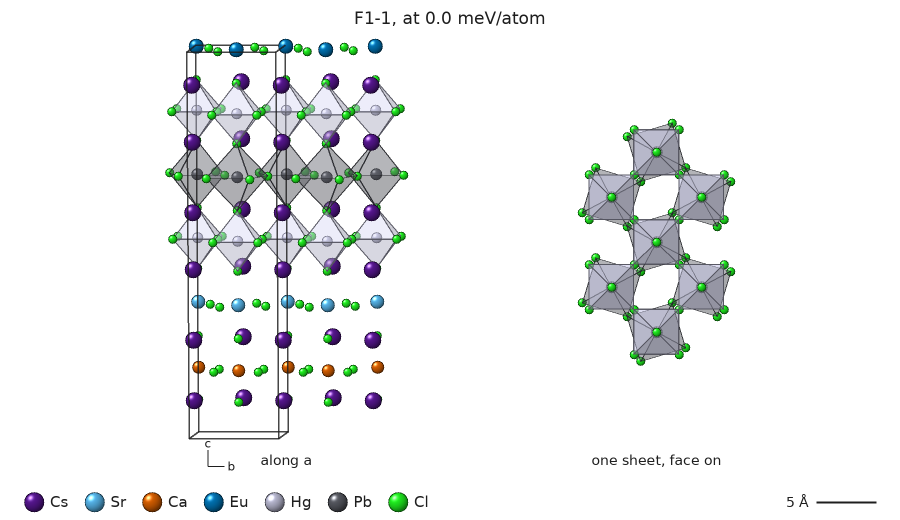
F1-1, at 0.0 meV/atom, seen along a (left) and as one sheet, face on (right), with its conventional cell outlined. Polyhedra are drawn round Hg and Pb, and the bonds of Cs, Sr, Ca and Eu are left out.

The special quasirandom structure of F1, relaxed:
P1; a 7.560, b 7.560, c 33.314, α 90.0, β 90.0, γ 90.0
Cs 0.001 0.501 0.409
Cs 0.501 0.000 0.913
Cs 0.500 0.000 0.743
Cs 0.000 0.499 0.258
Cs 0.001 0.500 0.090
Cs 0.500 0.000 0.580
Cs 0.501 0.000 0.409
Cs 0.000 0.499 0.913
Cs 0.000 0.500 0.743
Cs 0.500 0.000 0.258
Cs 0.501 0.000 0.090
Cs 0.000 0.499 0.580
Sr 0.501 0.500 0.001
Sr 0.501 0.500 0.170
Ca 0.000 0.000 0.829
Ca 0.501 0.500 0.333
Eu 0.001 0.000 0.000
Eu 0.501 0.500 0.495
Hg 0.000 0.000 0.663
Hg 0.001 0.000 0.170
Hg 0.001 0.000 0.499
Hg 0.001 0.000 0.334
Pb 0.500 0.500 0.831
Pb 0.500 0.500 0.663
Cl 0.753 0.748 0.333
Cl 0.674 0.172 0.001
Cl 0.182 0.695 0.829
Cl 0.290 0.188 0.495
Cl 0.001 0.998 0.411
Cl 0.500 0.499 0.916
Cl 0.205 0.275 0.662
Cl 0.749 0.248 0.334
Cl 0.808 0.284 0.172
Cl 0.305 0.182 0.829
Cl 0.500 0.501 0.746
Cl 0.000 0.002 0.256
Cl 0.829 0.672 0.001
Cl 0.275 0.795 0.662
Cl 0.189 0.711 0.496
Cl 0.716 0.808 0.172
Cl 0.001 0.998 0.088
Cl 0.501 0.498 0.579
Cl 0.249 0.252 0.333
Cl 0.328 0.828 0.001
Cl 0.819 0.305 0.829
Cl 0.712 0.812 0.495
Cl 0.500 0.503 0.413
Cl 0.000 0.000 0.913
Cl 0.796 0.725 0.662
Cl 0.252 0.752 0.333
Cl 0.193 0.715 0.173
Cl 0.695 0.818 0.829
Cl 0.000 0.999 0.746
Cl 0.501 0.497 0.254
Cl 0.173 0.327 0.001
Cl 0.725 0.204 0.662
Cl 0.813 0.289 0.495
Cl 0.285 0.192 0.172
Cl 0.501 0.501 0.086
Cl 0.000 0.001 0.580
Cs has 8 to 12 Cl at 3.46–4.28 Å (uncounted ones from 4.18); Sr has 6 Cl at 2.77–2.84 Å; Ca has 6 Cl at 2.65–2.79 Å; Eu has 6 Cl at 2.76–2.93 Å; Hg has 6 Cl at 2.58–2.92 Å; Pb has 6 Cl at 2.78–2.83 Å.
Volume 31.73 Å³/atom. Energy +10.5 meV/atom.

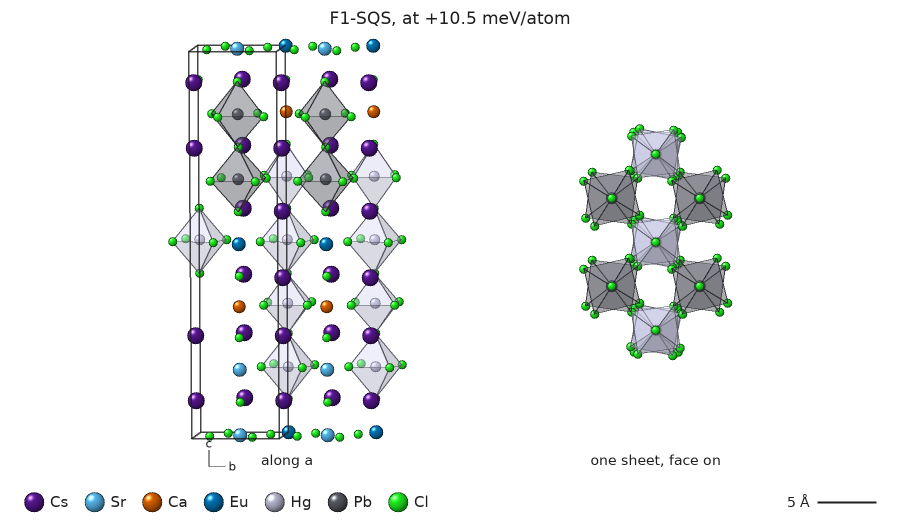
F1-SQS, at +10.5 meV/atom, seen along a (left) and as one sheet, face on (right), with its conventional cell outlined. Polyhedra are drawn round Hg and Pb, and the bonds of Cs, Sr, Ca and Eu are left out.

## Framework F2

Framework F2 was taken from state S3. In its cell of 60 atoms, Ca, Sr, Eu, Hg and Pb share sites, which gives 1247400 arrangements. With the shared sites taken as alike it has space group I4/mcm, and 24 symmetry operations map the cell on itself. 1757 distinct ones were relaxed. A lattice cluster expansion proposed most of them, by importance sampling, but every energy is the potential's own.

At 300 K, kT = 0.02585 eV. For F2, the 10 largest terms g exp(−ΔE/kT), with ΔE in eV for the cell of 60 atoms above its lowest ordering, and g the number of arrangements that an ordering stands for:
126.8 × exp(−0.0275/0.02585) = 43.69
86.97 × exp(−0.0278/0.02585) = 29.63
89.26 × exp(−0.0289/0.02585) = 29.16
24 × exp(−0.0000/0.02585) = 24
157.8 × exp(−0.0550/0.02585) = 18.83
24 × exp(−0.0112/0.02585) = 15.59
196.5 × exp(−0.0683/0.02585) = 13.97
125.9 × exp(−0.0569/0.02585) = 13.91
24 × exp(−0.0145/0.02585) = 13.69
24 × exp(−0.0163/0.02585) = 12.8
The other 1747 orderings add 716.4.
Z = 931.7, so F = −kT ln Z = -0.1768 eV for the cell, or -2.95 meV/atom. The mean ΔE is 0.0742 eV, so S = ln Z + ⟨ΔE⟩/kT = 6.837 + 2.870 = 9.707 k for the cell, against ln 1247400 = 14.036 k for a random arrangement.

At 900 K, kT = 0.07756 eV. For F2, the 10 largest terms g exp(−ΔE/kT), with ΔE in eV for the cell of 60 atoms above its lowest ordering, and g the number of arrangements that an ordering stands for:
1691 × exp(−0.1609/0.07756) = 212.3
1197 × exp(−0.1352/0.07756) = 209.4
1280 × exp(−0.1506/0.07756) = 183.6
1516 × exp(−0.1655/0.07756) = 179.5
1376 × exp(−0.1582/0.07756) = 179.1
2022 × exp(−0.1882/0.07756) = 178.5
1356 × exp(−0.1588/0.07756) = 175.1
1516 × exp(−0.1679/0.07756) = 173.9
1346 × exp(−0.1598/0.07756) = 171.4
945.1 × exp(−0.1376/0.07756) = 160.2
The other 1747 orderings add 2.594e+04.
Z = 2.776e+04, so F = −kT ln Z = -0.7935 eV for the cell, or -13.23 meV/atom. The mean ΔE is 0.2198 eV, so S = ln Z + ⟨ΔE⟩/kT = 10.231 + 2.834 = 13.065 k for the cell, against ln 1247400 = 14.036 k for a random arrangement.

The lowest ordering of F2:
P1; a 7.569, b 13.241, c 20.662, α 78.7, β 79.9, γ 73.8
Cs 0.834 0.880 0.452
Cs 0.499 0.631 0.363
Cs 0.505 0.873 0.113
Cs 0.162 0.623 0.042
Cs 0.162 0.391 0.277
Cs 0.836 0.124 0.188
Cs 0.808 0.371 0.968
Cs 0.509 0.116 0.888
Cs 0.508 0.391 0.633
Cs 0.156 0.135 0.539
Cs 0.159 0.862 0.806
Cs 0.813 0.622 0.725
Sr 0.663 0.257 0.411
Sr 0.333 0.009 0.326
Ca 0.660 0.505 0.165
Ca 0.993 0.755 0.245
Eu 0.999 0.508 0.497
Eu 0.330 0.756 0.584
Hg 0.319 0.258 0.084
Hg 0.662 0.749 0.921
Hg 0.982 0.005 0.004
Hg 0.337 0.494 0.832
Pb 0.666 0.997 0.668
Pb 0.021 0.243 0.753
Cl 0.665 0.395 0.289
Cl 0.279 0.352 0.437
Cl 0.736 0.410 0.474
Cl 0.047 0.168 0.378
Cl 0.651 0.620 0.044
Cl 0.602 0.103 0.347
Cl 0.339 0.889 0.457
Cl 0.969 0.361 0.123
Cl 0.468 0.386 0.130
Cl 0.657 0.130 0.041
Cl 0.321 0.130 0.190
Cl 0.175 0.103 0.033
Cl 0.014 0.871 0.123
Cl 0.633 0.856 0.270
Cl 0.096 0.900 0.294
Cl 0.345 0.642 0.211
Cl 0.978 0.638 0.369
Cl 0.874 0.616 0.195
Cl 0.667 0.871 0.792
Cl 0.369 0.859 0.953
Cl 0.862 0.880 0.964
Cl 0.953 0.639 0.887
Cl 0.661 0.117 0.534
Cl 0.461 0.604 0.882
Cl 0.310 0.358 0.972
Cl 0.944 0.835 0.614
Cl 0.385 0.915 0.645
Cl 0.712 0.657 0.561
Cl 0.319 0.625 0.712
Cl 0.266 0.601 0.522
Cl 0.021 0.378 0.624
Cl 0.645 0.358 0.797
Cl 0.117 0.405 0.816
Cl 0.398 0.166 0.726
Cl 0.020 0.112 0.874
Cl 0.931 0.095 0.701
Cs has 7 to 12 Cl at 3.43–4.08 Å (uncounted ones from 4.14); Sr has 6 Cl at 2.80–2.94 Å; Ca has 6 Cl at 2.67–2.73 Å; Eu has 6 Cl at 2.81–2.87 Å; Hg has 4 or 5 Cl at 2.35–2.82 Å; Pb has 6 Cl at 2.70–3.02 Å.
Volume 32.23 Å³/atom. Energy +0.6 meV/atom.

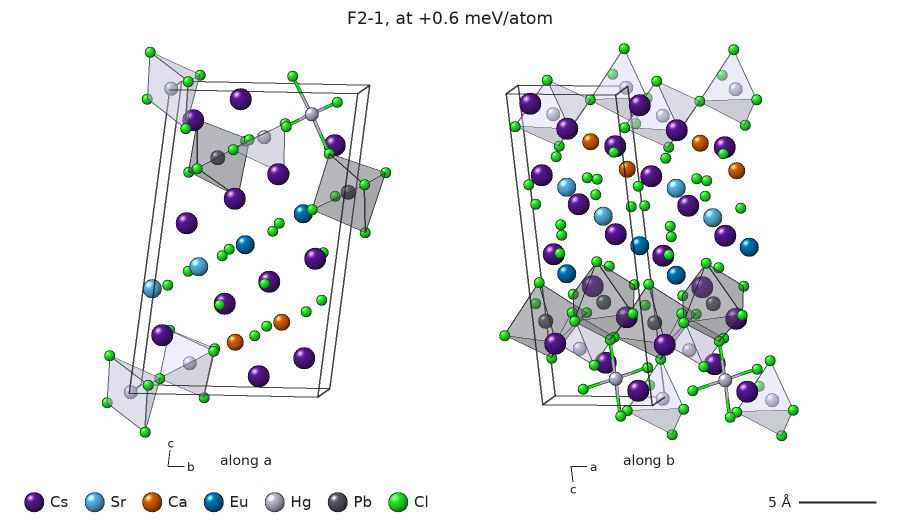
F2-1, at +0.6 meV/atom, seen along a (left) and along b (right), with its conventional cell outlined. Polyhedra are drawn round Hg and Pb where four to nine neighbours enclose it, and the bonds of Cs, Sr, Ca and Eu are left out.

The special quasirandom structure of F2, relaxed:
P1; a 7.531, b 13.226, c 20.585, α 79.5, β 79.6, γ 73.7
Cs 0.830 0.878 0.469
Cs 0.483 0.634 0.378
Cs 0.526 0.863 0.121
Cs 0.158 0.619 0.024
Cs 0.170 0.368 0.285
Cs 0.836 0.123 0.212
Cs 0.802 0.395 0.950
Cs 0.528 0.127 0.872
Cs 0.485 0.397 0.632
Cs 0.163 0.117 0.547
Cs 0.157 0.858 0.791
Cs 0.797 0.645 0.714
Sr 0.991 0.502 0.500
Sr 0.017 0.249 0.749
Ca 0.332 0.998 0.334
Ca 0.327 0.758 0.585
Eu 0.999 0.749 0.249
Eu 0.011 0.013 0.003
Hg 0.333 0.245 0.085
Hg 0.654 0.766 0.915
Hg 0.331 0.490 0.835
Hg 0.666 0.002 0.669
Pb 0.671 0.494 0.161
Pb 0.662 0.245 0.420
Cl 0.673 0.367 0.291
Cl 0.278 0.339 0.445
Cl 0.717 0.412 0.473
Cl 0.048 0.149 0.385
Cl 0.649 0.627 0.038
Cl 0.581 0.085 0.365
Cl 0.333 0.880 0.461
Cl 0.974 0.335 0.107
Cl 0.408 0.396 0.123
Cl 0.702 0.166 0.050
Cl 0.332 0.122 0.210
Cl 0.290 0.095 0.034
Cl 0.014 0.882 0.126
Cl 0.618 0.849 0.280
Cl 0.092 0.898 0.310
Cl 0.382 0.649 0.219
Cl 0.987 0.615 0.370
Cl 0.921 0.597 0.185
Cl 0.642 0.888 0.788
Cl 0.329 0.852 0.948
Cl 0.805 0.895 0.960
Cl 0.941 0.648 0.875
Cl 0.673 0.116 0.550
Cl 0.464 0.616 0.868
Cl 0.311 0.372 0.953
Cl 0.967 0.860 0.624
Cl 0.443 0.901 0.636
Cl 0.684 0.656 0.554
Cl 0.321 0.634 0.706
Cl 0.216 0.617 0.533
Cl 0.000 0.374 0.624
Cl 0.647 0.362 0.788
Cl 0.113 0.421 0.791
Cl 0.398 0.158 0.713
Cl 0.028 0.141 0.879
Cl 0.903 0.090 0.709
Cs has 8 to 11 Cl at 3.41–4.19 Å (uncounted ones from 4.14); Sr has 6 Cl at 2.79–2.90 Å; Ca has 6 Cl at 2.67–2.79 Å; Eu has 6 Cl at 2.78–2.93 Å; Hg has 4 to 6 Cl at 2.39–2.92 Å (uncounted ones from 2.97); Pb has 6 Cl at 2.77–2.93 Å.
Volume 31.94 Å³/atom. Energy +8.2 meV/atom.

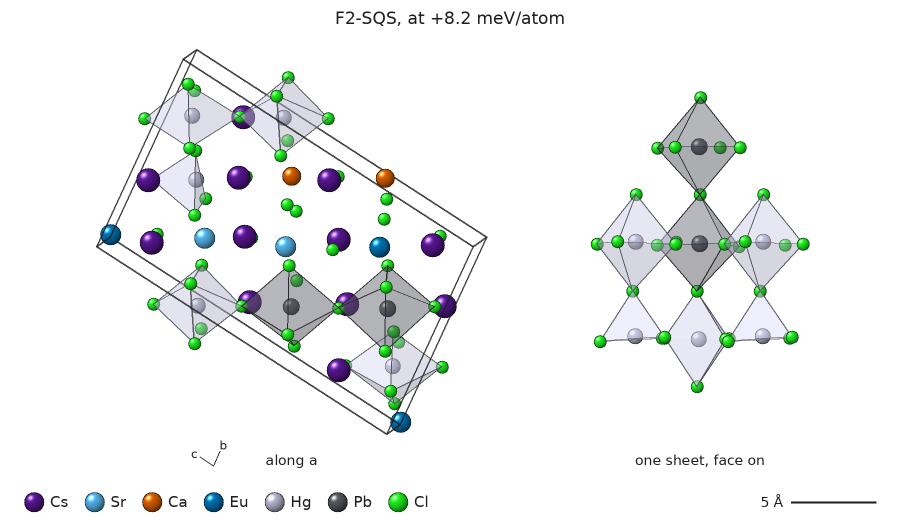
F2-SQS, at +8.2 meV/atom, seen along a (left) and as one sheet, face on (right), with its conventional cell outlined. Polyhedra are drawn round Hg and Pb, and the bonds of Cs, Sr, Ca and Eu are left out.

## Framework F3

Framework F3 was taken from state S300. In its cell of 60 atoms, Ca, Sr, Eu, Hg and Pb share sites, which gives 1247400 arrangements. With the shared sites taken as alike it has space group Imm2, and 4 symmetry operations map the cell on itself. 1927 distinct ones were relaxed. A lattice cluster expansion proposed most of them, by importance sampling, but every energy is the potential's own.

At 300 K, kT = 0.02585 eV. For F3, the 10 largest terms g exp(−ΔE/kT), with ΔE in eV for the cell of 60 atoms above its lowest ordering, and g the number of arrangements that an ordering stands for:
452 × exp(−0.0440/0.02585) = 82.27
701.3 × exp(−0.0659/0.02585) = 54.72
383.7 × exp(−0.0526/0.02585) = 50.12
713.6 × exp(−0.0964/0.02585) = 17.13
401.7 × exp(−0.0880/0.02585) = 13.37
898 × exp(−0.1139/0.02585) = 10.94
438.2 × exp(−0.0971/0.02585) = 10.23
192.4 × exp(−0.0795/0.02585) = 8.887
824.2 × exp(−0.1213/0.02585) = 7.55
289.7 × exp(−0.0946/0.02585) = 7.454
The other 1917 orderings add 186.
Z = 448.7, so F = −kT ln Z = -0.1579 eV for the cell, or -2.63 meV/atom. The mean ΔE is 0.0864 eV, so S = ln Z + ⟨ΔE⟩/kT = 6.106 + 3.341 = 9.447 k for the cell, against ln 1247400 = 14.036 k for a random arrangement.

At 900 K, kT = 0.07756 eV. For F3, the 10 largest terms g exp(−ΔE/kT), with ΔE in eV for the cell of 60 atoms above its lowest ordering, and g the number of arrangements that an ordering stands for:
701.3 × exp(−0.0659/0.07756) = 299.7
452 × exp(−0.0440/0.07756) = 256.1
898 × exp(−0.1139/0.07756) = 206.7
713.6 × exp(−0.0964/0.07756) = 205.9
383.7 × exp(−0.0526/0.07756) = 194.7
824.2 × exp(−0.1213/0.07756) = 172.4
1356 × exp(−0.1618/0.07756) = 168.4
1892 × exp(−0.1954/0.07756) = 152.4
1710 × exp(−0.1929/0.07756) = 142.2
401.7 × exp(−0.0880/0.07756) = 129.2
The other 1917 orderings add 1.404e+04.
Z = 1.597e+04, so F = −kT ln Z = -0.7506 eV for the cell, or -12.51 meV/atom. The mean ΔE is 0.2380 eV, so S = ln Z + ⟨ΔE⟩/kT = 9.678 + 3.069 = 12.747 k for the cell, against ln 1247400 = 14.036 k for a random arrangement.

The lowest ordering of F3:
P1; a 10.693, b 11.082, c 17.939, α 108.0, β 106.9, γ 90.0
Cs 0.001 0.485 0.000
Cs 0.000 0.018 0.000
Cs 0.849 0.872 0.680
Cs 0.501 0.013 0.000
Cs 0.664 0.169 0.326
Cs 0.662 0.647 0.317
Cs 0.501 0.490 0.001
Cs 0.142 0.640 0.309
Cs 0.337 0.841 0.672
Cs 0.340 0.331 0.684
Cs 0.152 0.190 0.320
Cs 0.859 0.333 0.691
Sr 0.674 0.671 0.838
Sr 0.327 0.834 0.163
Ca 0.170 0.672 0.838
Ca 0.832 0.834 0.163
Eu 0.997 0.992 0.492
Eu 0.004 0.500 0.508
Hg 0.170 0.164 0.830
Hg 0.832 0.334 0.170
Hg 0.666 0.169 0.836
Hg 0.334 0.333 0.164
Pb 0.501 0.497 0.503
Pb 0.500 0.994 0.497
Cl 0.567 0.813 0.125
Cl 0.434 0.688 0.875
Cl 0.105 0.081 0.667
Cl 0.148 0.585 0.676
Cl 0.255 0.257 0.018
Cl 0.178 0.752 0.996
Cl 0.760 0.426 0.518
Cl 0.905 0.657 0.790
Cl 0.663 0.921 0.831
Cl 0.678 0.418 0.838
Cl 0.176 0.919 0.839
Cl 0.171 0.427 0.842
Cl 0.241 0.549 0.479
Cl 0.051 0.329 0.157
Cl 0.823 0.756 0.004
Cl 0.747 0.239 0.983
Cl 0.852 0.910 0.324
Cl 0.899 0.415 0.333
Cl 0.403 0.181 0.850
Cl 0.598 0.330 0.152
Cl 0.325 0.580 0.162
Cl 0.337 0.090 0.170
Cl 0.830 0.585 0.159
Cl 0.826 0.080 0.162
Cl 0.950 0.172 0.842
Cl 0.762 0.070 0.524
Cl 0.412 0.412 0.312
Cl 0.475 0.910 0.335
Cl 0.529 0.575 0.666
Cl 0.588 0.100 0.688
Cl 0.097 0.866 0.211
Cl 0.241 0.908 0.481
Cl 0.063 0.244 0.498
Cl 0.938 0.746 0.502
Cl 0.431 0.243 0.491
Cl 0.569 0.752 0.509
Cs has 8 to 10 Cl at 3.37–4.04 Å; Sr has 6 Cl at 2.80–2.87 Å; Ca has 6 Cl at 2.68–2.74 Å; Eu has 6 Cl at 2.81–2.86 Å; Hg has 4 or 5 Cl at 2.39–2.85 Å (uncounted ones from 2.90); Pb has 6 Cl at 2.69–3.11 Å.
Volume 32.09 Å³/atom. Energy +2.2 meV/atom.

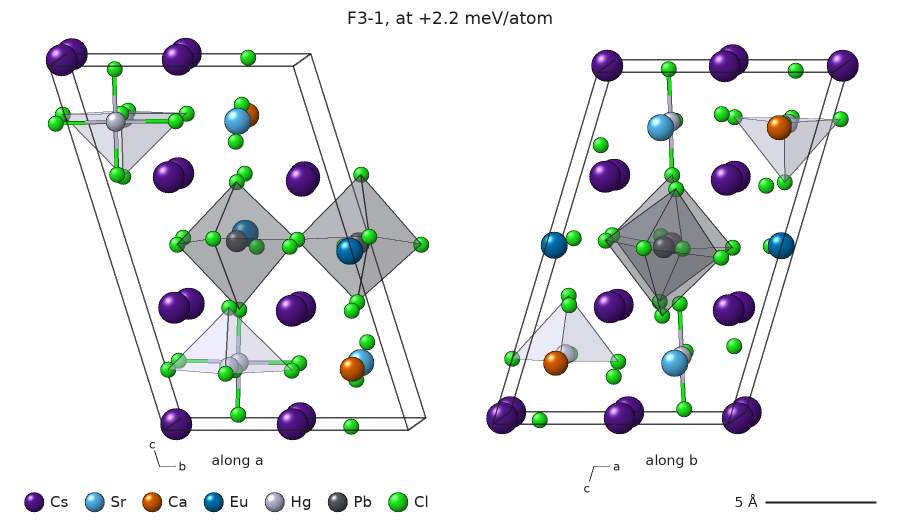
F3-1, at +2.2 meV/atom, seen along a (left) and along b (right), with its conventional cell outlined. Polyhedra are drawn round Hg and Pb where four to nine neighbours enclose it, and the bonds of Cs, Sr, Ca and Eu are left out.

The special quasirandom structure of F3, relaxed:
P1; a 10.757, b 10.940, c 17.889, α 107.8, β 106.8, γ 90.1
Cs 0.484 0.006 0.980
Cs 0.990 0.013 0.985
Cs 0.829 0.858 0.668
Cs 0.991 0.482 0.989
Cs 0.184 0.680 0.352
Cs 0.672 0.680 0.348
Cs 0.491 0.468 0.986
Cs 0.671 0.168 0.342
Cs 0.828 0.313 0.667
Cs 0.338 0.314 0.668
Cs 0.180 0.163 0.346
Cs 0.337 0.858 0.668
Sr 0.831 0.338 0.170
Sr 0.003 0.507 0.513
Ca 0.501 0.001 0.500
Ca 0.001 0.001 0.502
Eu 0.836 0.834 0.163
Eu 0.665 0.663 0.825
Hg 0.163 0.167 0.832
Hg 0.164 0.664 0.830
Hg 0.664 0.166 0.831
Hg 0.501 0.503 0.506
Pb 0.335 0.336 0.172
Pb 0.332 0.830 0.160
Cl 0.403 0.583 0.167
Cl 0.165 0.393 0.833
Cl 0.581 0.085 0.665
Cl 0.084 0.088 0.666
Cl 0.748 0.245 0.995
Cl 0.243 0.253 0.002
Cl 0.012 0.763 0.512
Cl 0.164 0.941 0.830
Cl 0.902 0.644 0.786
Cl 0.431 0.678 0.869
Cl 0.902 0.166 0.829
Cl 0.424 0.166 0.829
Cl 0.997 0.248 0.505
Cl 0.907 0.090 0.173
Cl 0.184 0.741 0.975
Cl 0.805 0.753 0.993
Cl 0.425 0.918 0.332
Cl 0.915 0.915 0.337
Cl 0.664 0.408 0.828
Cl 0.759 0.584 0.160
Cl 0.575 0.256 0.159
Cl 0.085 0.412 0.177
Cl 0.581 0.903 0.154
Cl 0.093 0.763 0.176
Cl 0.659 0.920 0.824
Cl 0.498 0.757 0.504
Cl 0.876 0.428 0.342
Cl 0.465 0.428 0.353
Cl 0.159 0.593 0.686
Cl 0.514 0.579 0.656
Cl 0.264 0.081 0.165
Cl 0.506 0.248 0.503
Cl 0.251 0.004 0.499
Cl 0.751 0.998 0.502
Cl 0.240 0.480 0.475
Cl 0.760 0.527 0.544
Cs has 8 to 11 Cl at 3.40–4.25 Å (uncounted ones from 4.17); Sr has 6 Cl at 2.80–2.92 Å; Ca has 6 Cl at 2.67–2.73 Å; Eu has 6 Cl at 2.79–2.85 Å; Hg has 4 or 6 Cl at 2.42–2.82 Å; Pb has 6 Cl at 2.76–3.07 Å.
Volume 31.83 Å³/atom. Energy +5.8 meV/atom.

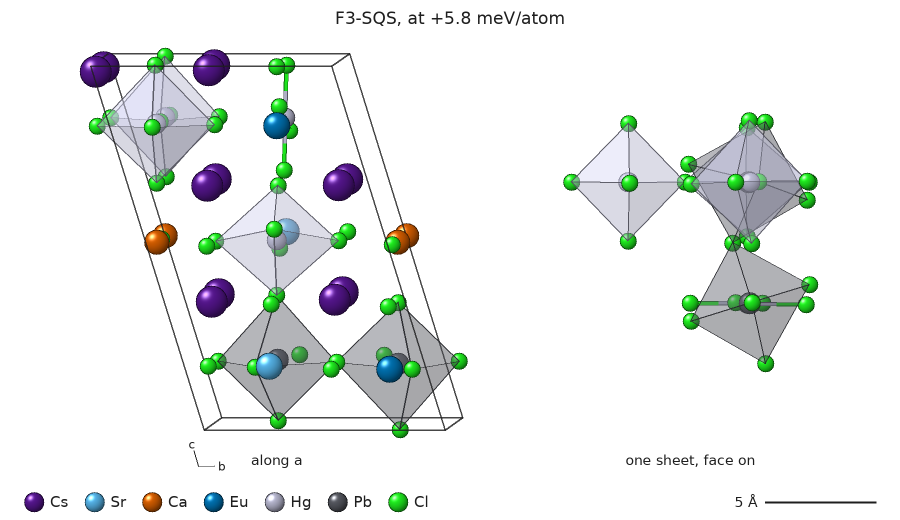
F3-SQS, at +5.8 meV/atom, seen along a (left) and as one sheet, face on (right), with its conventional cell outlined. Polyhedra are drawn round Hg and Pb where four to nine neighbours enclose it, and the bonds of Cs, Sr, Ca and Eu are left out.
